# Inelastic neutron scattering: BaSrMo3PbO9, polymorph S1250

The nominal charges in BaSrMo3PbO9 are Ba +2, Sr +2, Mo +4, Pb +2 and O -2.

The phonons here are calculated in the learned interatomic potential that was used for the structure search.

A neutron that creates a phonon loses that phonon's energy, so the scattering at each momentum transfer Q maps the spectrum. For one mode of angular frequency ω and eigenvector e, the strength is |Σ b·exp(−Q·U·Q/2)·(Q·e)/√m|²·(n + 1)·ħ/(2ω). Σ runs over the primitive cell's N atoms, b is the natural element's coherent scattering length in pymatgen's table, U the atom's mean square displacement, m its mass and n the mode's occupation. The dynamical matrix is taken at Q with the atoms' positions in its phases, so e already holds the phase factor through which the atoms interfere. S(Q, E) is the sum of the strengths in an energy bin, averaged over the directions of Q, and divided by N and by the bin's width. Modes under 0.1 THz are left out.

## Polymorph S1250

The phonons are the learned potential's, from a supercell of 3255 atoms. In each of 40 shells of Q, 0.25 1/Å thick, 100 vectors were drawn at random. The table gives S(Q, E) in thousandths of fm² per meV and atom, averaged over ranges of Q in 1/Å. Empty rows are skipped. Below the optical modes the scattering comes from few of the vectors, and is the least sure. Warming fills the low modes, but its thermal factor also weakens every one-phonon line, so the warm spectrum can lie under the cold one at high energies.

| Energy (meV) | 20 K, Q 0 to 2 | 20 K, Q 2 to 4 | 20 K, Q 4 to 6 | 20 K, Q 6 to 8 | 20 K, Q 8 to 10 | 300 K, Q 2 to 10 |
| --- | --- | --- | --- | --- | --- | --- |
| 0.0 to 2.2 | 0.1 | 0.1 | 0.9 | 4.8 | 2.6 | 18.1 |
| 2.2 to 4.5 | 0.2 | 2.3 | 10.2 | 13.1 | 22.7 | 65.5 |
| 4.5 to 6.7 | 1.4 | 16.0 | 39.6 | 79.3 | 112.5 | 203.3 |
| 6.7 to 8.9 | 2.1 | 19.4 | 49.4 | 99.7 | 136.7 | 205.5 |
| 8.9 to 11.1 | 1.4 | 17.9 | 47.3 | 90.9 | 129.3 | 162.5 |
| 11.1 to 13.4 | 1.6 | 15.7 | 42.5 | 80.9 | 116.8 | 127.4 |
| 13.4 to 15.6 | 1.0 | 11.6 | 31.5 | 58.7 | 84.5 | 85.8 |
| 15.6 to 17.8 | 1.7 | 15.6 | 41.6 | 82.3 | 108.1 | 105.4 |
| 17.8 to 20.0 | 2.0 | 15.0 | 44.3 | 88.3 | 120.3 | 104.9 |
| 20.0 to 22.3 | 0.7 | 8.8 | 22.3 | 42.9 | 55.3 | 48.0 |
| 22.3 to 24.5 | 1.3 | 13.9 | 40.2 | 73.6 | 95.3 | 78.2 |
| 24.5 to 26.7 | 1.0 | 9.9 | 20.9 | 48.2 | 64.3 | 47.4 |
| 26.7 to 29.0 | 1.2 | 11.7 | 33.4 | 59.5 | 72.8 | 56.0 |
| 29.0 to 31.2 | 1.3 | 12.2 | 37.3 | 61.5 | 82.1 | 57.9 |
| 31.2 to 33.4 | 1.0 | 9.5 | 26.4 | 45.0 | 68.7 | 43.0 |
| 33.4 to 35.6 | 1.5 | 13.3 | 29.1 | 56.2 | 92.5 | 52.7 |
| 35.6 to 37.9 | 1.0 | 11.2 | 23.3 | 45.8 | 68.2 | 40.1 |
| 37.9 to 40.1 | 1.9 | 14.2 | 36.8 | 62.9 | 95.3 | 55.1 |
| 40.1 to 42.3 | 1.8 | 15.6 | 38.7 | 72.4 | 105.9 | 60.1 |
| 42.3 to 44.5 | 2.3 | 18.0 | 44.1 | 76.0 | 120.3 | 65.1 |
| 44.5 to 46.8 | 1.3 | 9.9 | 24.1 | 43.6 | 69.5 | 36.5 |
| 46.8 to 49.0 | 1.0 | 6.2 | 15.2 | 30.4 | 44.2 | 23.3 |
| 49.0 to 51.2 | 2.4 | 12.2 | 33.6 | 60.7 | 91.8 | 47.8 |
| 51.2 to 53.5 | 2.1 | 11.4 | 30.5 | 53.5 | 78.6 | 41.6 |
| 53.5 to 55.7 | 1.8 | 8.7 | 21.4 | 38.8 | 58.9 | 30.1 |
| 55.7 to 57.9 | 1.1 | 5.6 | 13.5 | 28.0 | 40.5 | 20.5 |
| 57.9 to 60.1 | 0.9 | 5.0 | 11.2 | 20.6 | 37.5 | 17.4 |
| 60.1 to 62.4 | 0.7 | 4.5 | 12.2 | 21.7 | 35.0 | 17.3 |
| 62.4 to 64.6 | 1.0 | 5.2 | 13.1 | 23.0 | 37.7 | 18.5 |
| 64.6 to 66.8 | 0.3 | 1.8 | 5.2 | 9.5 | 14.2 | 7.2 |
| 66.8 to 69.0 | 0.6 | 4.0 | 10.4 | 18.4 | 29.2 | 14.3 |
| 69.0 to 71.3 | 1.0 | 5.2 | 13.5 | 24.8 | 39.2 | 19.1 |
| 71.3 to 73.5 | 0.5 | 3.2 | 8.3 | 14.0 | 23.3 | 11.1 |
| 73.5 to 75.7 | 1.2 | 7.3 | 19.2 | 31.9 | 50.3 | 25.0 |
| 75.7 to 78.0 | 0.2 | 1.6 | 4.1 | 7.0 | 10.9 | 5.4 |
| 78.0 to 80.2 | 0.3 | 1.2 | 3.8 | 6.1 | 10.2 | 4.8 |
| 80.2 to 82.4 | 0.7 | 3.2 | 10.3 | 17.1 | 26.4 | 13.0 |
| 82.4 to 84.6 | 1.3 | 5.7 | 15.5 | 26.1 | 43.8 | 20.6 |
| 84.6 to 86.9 | 0.3 | 1.5 | 3.6 | 6.5 | 9.9 | 4.9 |

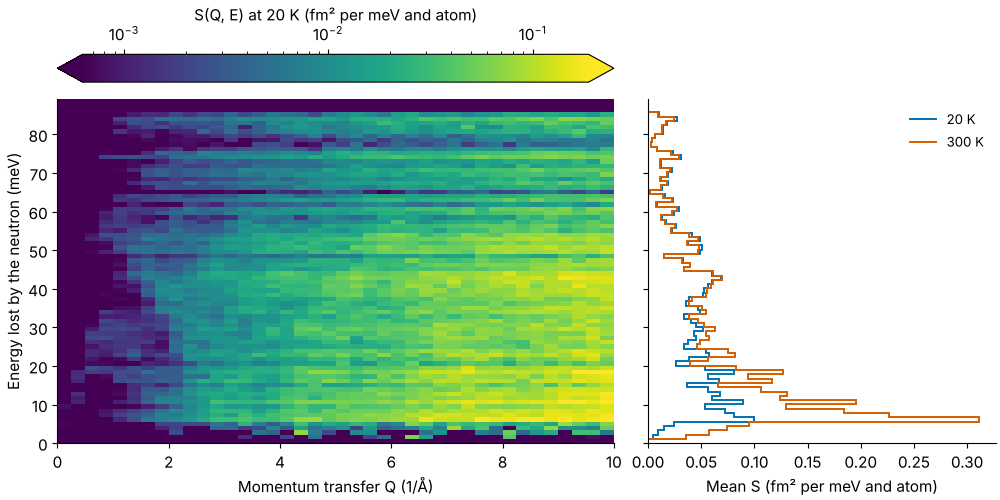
The coherent one-phonon scattering by a powder of S1250 at 20 K (left, on a logarithmic scale), and its mean over Q from 2 to 10 1/Å at two temperatures (right). The speckle comes from sampling 100 vectors in each shell of Q.

These are the peaks of the mean spectrum at 20 K. A peak is a bin, 1.11 meV wide, that stands over three combined standard errors above the dip between it and any higher one. The search starts after the first bin that lies wholly above 0.1 THz, and at most the ten highest are listed.

| Energy (meV) | THz | S (fm² per meV and atom) | Standard error of S over ten batches of directions |
| --- | --- | --- | --- |
| 6.1 | 1.48 | 0.0997 | ±0.0038 |
| 10.6 | 2.56 | 0.0893 | ±0.0024 |
| 16.1 | 3.90 | 0.0670 | ±0.0026 |
| 18.4 | 4.44 | 0.0806 | ±0.0026 |
| 22.8 | 5.52 | 0.0575 | ±0.0023 |
| 29.5 | 7.14 | 0.0518 | ±0.0016 |
| 34.0 | 8.21 | 0.0486 | ±0.0011 |
| 42.9 | 10.37 | 0.0689 | ±0.0018 |
| 50.7 | 12.25 | 0.0505 | ±0.0016 |
| 52.9 | 12.79 | 0.0493 | ±0.0013 |

## Limits

As a test, six supercells were drawn from the harmonic phonons' own distribution of displacements, with zero-point motion. This is the rms force that the harmonic constants miss in them, as a share of the whole, at the first of 100, 300 and 600 K where it passes 40%. The test's supercell is smaller than the phonons', and has harmonic constants of its own. A large share need not shift an element's mean frequency much.

| T (K) | All atoms of S1250 | O | Sr | Mo | Ba | Pb |
| --- | --- | --- | --- | --- | --- | --- |
| 300 | 22% | 21% | 29% | 21% | 20% | 40% |

The bars cover the sampling alone. Incoherent scattering, absorption, scattering by several phonons and the modes' widths are left out, as is which Q and E an instrument can reach. For Pb in S1250 40% of the rms force isn't harmonic at 300 K, so that element's motion is rough from there. No separate long-range electric term is added to the phonons, so the splitting of longitudinal from transverse optical modes is missing at Γ and rough near it. The potential has no spins, and magnetic scattering is left out.
